# Charges and bonding: Sc2SnI8, polymorph F1

The nominal charges in Sc2SnI8 are Sc +3, Sn +2 and I -1.

Values are for ordering F1-1 (P-1) alone. It stands for 100% of this polymorph's weight at 300 K, which includes any orderings that have no DFT of their own.

Bader's analysis divides space at the surfaces across which the electron density has no gradient, so that each nucleus has a basin. The basins were found in the density of all electrons, rebuilt from the projector-augmented waves, with the weights of Yu and Trinkle in critic2. The smooth valence density was then added up in them, since a grid can't resolve the cusps at the nuclei.

The cell has 22 atoms, and these vectors in Å, which fix the axes x, y and z and all fractional coordinates: a₁ = (7.3931, -0.0051, -0.0057); a₂ = (3.6633, 7.1509, 0.0045); a₃ = (3.6714, 1.9994, 16.3516). The density is that of r²SCAN+rVV10 in VASP at 600 eV, on a 4×3×2 mesh of k-points, and is tabulated on a grid of 108×120×250 points.

```
       N       E                     dE             d eps       ncg     rms          rms(c)
DAV:   1    -0.518351422727E+03   -0.51835E+03   -0.57174E+00  5560   0.126E+01    0.457E+00
DAV:   2    -0.518396373117E+03   -0.44950E-01   -0.50871E-01  6096   0.490E+00    0.320E+00
DAV:   3    -0.518404139045E+03   -0.77659E-02   -0.83040E-02  6032   0.202E+00    0.639E-01
DAV:   4    -0.518405857637E+03   -0.17186E-02   -0.21607E-02  5992   0.847E-01    0.370E-01
DAV:   5    -0.518406000236E+03   -0.14260E-03   -0.27671E-03  6016   0.324E-01    0.309E-01
DAV:   6    -0.518405926852E+03    0.73384E-04   -0.69478E-04  5528   0.146E-01    0.157E-01
DAV:   7    -0.518405701161E+03    0.22569E-03   -0.48321E-04  4904   0.957E-02    0.729E-02
DAV:   8    -0.518405693981E+03    0.71796E-05   -0.75600E-05  3400   0.718E-02    0.405E-02
DAV:   9    -0.518405678386E+03    0.15595E-04   -0.24378E-05  2816   0.471E-02    0.168E-02
DAV:  10    -0.518405626143E+03    0.52243E-04   -0.13751E-05  2632   0.520E-02    0.358E-03
DAV:  11    -0.518405608913E+03    0.17230E-04   -0.62887E-06  2424   0.439E-02    0.280E-03
DAV:  12    -0.518405609038E+03   -0.12504E-06   -0.44475E-06  2376   0.425E-02
   1 F= -.51840561E+03 E0= -.51840561E+03  d E =-.124299E-25
```

This is critic2's table, with the atoms in order of atomic number. Volumes are in bohr³, each of 0.14818 Å³. The last column has the valence electrons in each basin, and the columns cp, ncp and mult, which label the sites, aren't used. Nor are Pop and Lap, the sums of the whole density and its Laplacian, which the cusps spoil.

```
* Integrated atomic properties
# Integrable properties 1 to 4
# Id   cp   ncp   Name  Z   mult     Volume            Pop             Lap          electrons
  1    1    1      Sc   21  --   7.85379750E+01  2.03864411E+01 -1.73915158E-01  9.21450137E+00
  2    2    2      Sc   21  --   7.85492031E+01  1.86151486E+01 -1.67001995E+00  9.22410661E+00
  3    3    1      Sc   21  --   7.85379750E+01  2.03864411E+01 -1.73915158E-01  9.21450137E+00
  4    4    2      Sc   21  --   7.85492031E+01  1.86151486E+01 -1.67001995E+00  9.22410661E+00
  5    5    3      Sn   50  --   1.70994078E+02  4.73996325E+01  6.20749514E-01  1.30357027E+01
  6    6    3      Sn   50  --   1.70994078E+02  4.73996325E+01  6.20749514E-01  1.30357027E+01
  7    7    4      I    53  --   3.17691151E+02  5.14870167E+01 -1.21278892E+00  7.54379166E+00
  8    8    5      I    53  --   3.24004845E+02  5.23939246E+01  1.08202746E+00  7.59384484E+00
  9    9    6      I    53  --   3.20496052E+02  5.18993299E+01 -1.43792121E+00  7.54562856E+00
  10   10   7      I    53  --   3.22911215E+02  5.19343929E+01 -5.04180264E-01  7.59624720E+00
  11   11   8      I    53  --   3.30128939E+02  7.98253554E+01  6.19763573E+00  7.52720103E+00
  12   12   9      I    53  --   3.26556100E+02  5.20303128E+01 -3.63992285E+00  7.52478117E+00
  13   13   6      I    53  --   3.20496052E+02  5.18993299E+01 -1.43792122E+00  7.54562856E+00
  14   14   10     I    53  --   3.24661011E+02  5.18840600E+01 -1.11381300E+00  7.59597049E+00
  15   15   10     I    53  --   3.24661011E+02  5.18840600E+01 -1.11381300E+00  7.59597049E+00
  16   16   8      I    53  --   3.30128939E+02  7.98253554E+01  6.19763571E+00  7.52720103E+00
  17   17   5      I    53  --   3.24004845E+02  5.23939246E+01  1.08202746E+00  7.59384484E+00
  18   18   9      I    53  --   3.26556100E+02  5.20303128E+01 -3.63992285E+00  7.52478117E+00
  19   19   7      I    53  --   3.22911215E+02  5.19343929E+01 -5.04180263E-01  7.59624720E+00
  20   20   11     I    53  --   3.23490147E+02  5.15625990E+01  1.85214866E+00  7.59822418E+00
  21   21   11     I    53  --   3.23490147E+02  5.15625990E+01  1.85214866E+00  7.59822418E+00
  22   22   4      I    53  --   3.17691151E+02  5.14870167E+01 -1.21278893E+00  7.54379166E+00
------------------------------------------------------------------------------------------------
  Sum                            5.83604143E+03  1.05883643E+03 -2.67710298E-11  1.84000000E+02
```

critic2 took 5.7 s, reading the grids included, with 16 threads (AMD EPYC).

The basins hold 184.000 of the cell's 184 valence electrons, and fill 864.81 of its 864.81 Å³. An atom's charge is the valence count that the calculation gives it, less the electrons N in its basin. Its radius is that of a sphere of the basin's volume.

| Site | Atoms | Fractional position | Valence | N | Charge (e) | Volume (Å³) | Radius (Å) |
| --- | --- | --- | --- | --- | --- | --- | --- |
| Sc1 | 2 | 0.250 0.559 0.441 | 11 | 9.214 | +1.786 | 11.64 | 1.41 |
| Sc2 | 2 | 0.245 0.800 0.199 | 11 | 9.224 | +1.776 | 11.64 | 1.41 |
| Sn | 2 | 0.744 0.930 0.075 | 14 | 13.036 | +0.964 | 25.34 | 1.82 |
| I1 | 2 | 0.264 0.146 0.114 | 7 | 7.544 | -0.544 | 47.08 | 2.24 |
| I2 | 2 | 0.807 0.768 0.475 | 7 | 7.594 | -0.594 | 48.01 | 2.25 |
| I3 | 2 | 0.219 0.691 0.049 | 7 | 7.546 | -0.546 | 47.49 | 2.25 |
| I4 | 2 | 0.278 0.894 0.349 | 7 | 7.596 | -0.596 | 47.85 | 2.25 |
| I5 | 2 | 0.685 0.591 0.164 | 7 | 7.527 | -0.527 | 48.92 | 2.27 |
| I6 | 2 | 0.804 0.014 0.229 | 7 | 7.525 | -0.525 | 48.39 | 2.26 |
| I7 | 2 | 0.692 0.342 0.414 | 7 | 7.596 | -0.596 | 48.11 | 2.26 |
| I8 | 2 | 0.781 0.536 0.710 | 7 | 7.598 | -0.598 | 47.94 | 2.25 |

For an error bar the charges were found again in r²SCAN with lighter settings: 500 eV, a 2×2×1 mesh, a grid of 90×96×200 points and no rVV10.

```
* Integrated atomic properties
# Integrable properties 1 to 4
# Id   cp   ncp   Name  Z   mult     Volume            Pop             Lap          electrons
  1    1    1      Sc   21  --   7.88043411E+01  1.85788084E+01 -2.50502512E+00  9.21354525E+00
  2    2    2      Sc   21  --   7.88286947E+01  1.94700786E+01 -2.58347841E-01  9.22435083E+00
  3    3    1      Sc   21  --   7.88043411E+01  1.85788084E+01 -2.50502512E+00  9.21354525E+00
  4    4    2      Sc   21  --   7.88286947E+01  1.94700786E+01 -2.58347841E-01  9.22435083E+00
  5    5    3      Sn   50  --   1.70800278E+02  5.26115911E+01  7.61732556E+00  1.30290890E+01
  6    6    3      Sn   50  --   1.70800278E+02  5.26115911E+01  7.61732556E+00  1.30290890E+01
  7    7    4      I    53  --   3.17665671E+02  5.55996410E+01 -1.16081908E+00  7.54559489E+00
  8    8    5      I    53  --   3.24004329E+02  5.19681576E+01 -2.34758173E+00  7.59479939E+00
  9    9    6      I    53  --   3.20477214E+02  5.27958784E+01 -3.93229899E+00  7.54720838E+00
  10   10   7      I    53  --   3.22661421E+02  5.83391566E+01 -1.95856035E-01  7.59605014E+00
  11   11   8      I    53  --   3.30255689E+02  5.09267386E+01 -1.97445871E-01  7.52895939E+00
  12   12   9      I    53  --   3.26671028E+02  5.15744280E+01  2.31357853E+00  7.52620646E+00
  13   13   6      I    53  --   3.20477214E+02  5.27958784E+01 -3.93229899E+00  7.54720838E+00
  14   14   10     I    53  --   3.24641808E+02  5.43074995E+01  3.14714527E+00  7.59641119E+00
  15   15   10     I    53  --   3.24641808E+02  5.43074995E+01  3.14714527E+00  7.59641119E+00
  16   16   8      I    53  --   3.30255689E+02  5.09267386E+01 -1.97445872E-01  7.52895939E+00
  17   17   5      I    53  --   3.24004329E+02  5.19681576E+01 -2.34758173E+00  7.59479939E+00
  18   18   9      I    53  --   3.26671028E+02  5.15744280E+01  2.31357853E+00  7.52620646E+00
  19   19   7      I    53  --   3.22661421E+02  5.83391566E+01 -1.95856035E-01  7.59605014E+00
  20   20   11     I    53  --   3.23210242E+02  5.19888927E+01 -2.48067468E+00  7.59778676E+00
  21   21   11     I    53  --   3.23210242E+02  5.19888927E+01 -2.48067468E+00  7.59778676E+00
  22   22   4      I    53  --   3.17665671E+02  5.55996410E+01 -1.16081908E+00  7.54559489E+00
------------------------------------------------------------------------------------------------
  Sum                            5.83604143E+03  1.03632174E+03 -8.03757061E-12  1.84000003E+02
```

critic2 took 8.0 s, reading the grids included, with 16 threads (Intel(R) Xeon(R) Processor).

Then they were found with those settings in the hybrid HSE06.

```
       N       E                     dE             d eps       ncg     rms          rms(c)
DAV:   1    -0.107271669265E+03   -0.10727E+03   -0.46093E+00  1552   0.141E+01    0.117E+00
DAV:   2    -0.107333697832E+03   -0.62029E-01   -0.82398E-01  1848   0.627E+00    0.106E+00
DAV:   3    -0.107322501729E+03    0.11196E-01   -0.13533E-01  1736   0.320E+00    0.773E-01
DAV:   4    -0.107323434399E+03   -0.93267E-03   -0.43770E-02  1700   0.162E+00    0.582E-01
DAV:   5    -0.107324726279E+03   -0.12919E-02   -0.10819E-02  1352   0.110E+00    0.454E-01
DAV:   6    -0.107324808328E+03   -0.82049E-04   -0.34743E-03  1076   0.612E-01    0.349E-01
DAV:   7    -0.107324698724E+03    0.10960E-03   -0.91270E-04   796   0.433E-01    0.265E-01
DAV:   8    -0.107324748494E+03   -0.49769E-04   -0.16586E-03   828   0.408E-01    0.202E-01
DAV:   9    -0.107324788524E+03   -0.40031E-04   -0.55511E-04   740   0.381E-01    0.153E-01
DAV:  10    -0.107324841841E+03   -0.53317E-04   -0.62721E-04   744   0.404E-01    0.116E-01
DAV:  11    -0.107324894008E+03   -0.52167E-04   -0.49176E-04   696   0.359E-01    0.881E-02
DAV:  12    -0.107324947622E+03   -0.53615E-04   -0.45299E-04   676   0.383E-01    0.667E-02
DAV:  13    -0.107325000636E+03   -0.53013E-04   -0.43152E-04   672   0.334E-01    0.507E-02
DAV:  14    -0.107325049444E+03   -0.48808E-04   -0.38073E-04   672   0.357E-01
   1 F= -.10732505E+03 E0= -.10732505E+03  d E =-.102017E-10
```

```
* Integrated atomic properties
# Integrable properties 1 to 4
# Id   cp   ncp   Name  Z   mult     Volume            Pop             Lap          electrons
  1    1    1      Sc   21  --   7.83571283E+01  1.85284691E+01 -2.31642593E+00  9.16346061E+00
  2    2    2      Sc   21  --   7.83484420E+01  1.94178797E+01 -1.66288578E-01  9.17241077E+00
  3    3    1      Sc   21  --   7.83571423E+01  1.85284007E+01 -2.31667968E+00  9.16341580E+00
  4    4    2      Sc   21  --   7.83472991E+01  1.94177747E+01 -1.66016956E-01  9.17228587E+00
  5    5    3      Sn   50  --   1.69637315E+02  5.25779994E+01  8.12641854E+00  1.29954172E+01
  6    6    3      Sn   50  --   1.69636777E+02  5.25777765E+01  8.12661988E+00  1.29954142E+01
  7    7    4      I    53  --   3.18232541E+02  5.56199001E+01 -1.43530718E+00  7.56582767E+00
  8    8    5      I    53  --   3.24126986E+02  5.19848504E+01 -2.29551571E+00  7.61125022E+00
  9    9    6      I    53  --   3.21031828E+02  5.28157254E+01 -4.05657960E+00  7.56708913E+00
  10   10   7      I    53  --   3.22762491E+02  5.83552385E+01 -2.64016086E-01  7.61200179E+00
  11   11   8      I    53  --   3.30500090E+02  5.09418171E+01 -2.54352687E-01  7.54415797E+00
  12   12   9      I    53  --   3.26956395E+02  5.15901904E+01  2.31765100E+00  7.54203680E+00
  13   13   6      I    53  --   3.21029406E+02  5.28157952E+01 -4.05533478E+00  7.56707339E+00
  14   14   10     I    53  --   3.24767905E+02  5.43241503E+01  2.99399221E+00  7.61285447E+00
  15   15   10     I    53  --   3.24768915E+02  5.43241056E+01  2.99475523E+00  7.61284423E+00
  16   16   8      I    53  --   3.30500764E+02  5.09419304E+01 -2.53705695E-01  7.54419774E+00
  17   17   5      I    53  --   3.24126519E+02  5.19848018E+01 -2.29639423E+00  7.61122959E+00
  18   18   9      I    53  --   3.26957102E+02  5.15903556E+01  2.31769897E+00  7.54207914E+00
  19   19   7      I    53  --   3.22763194E+02  5.83553005E+01 -2.61507599E-01  7.61203532E+00
  20   20   11     I    53  --   3.23300717E+02  5.20047995E+01 -2.65267682E+00  7.61356025E+00
  21   21   11     I    53  --   3.23301667E+02  5.20047056E+01 -2.65039927E+00  7.61353956E+00
  22   22   4      I    53  --   3.18230808E+02  5.56199290E+01 -1.43593504E+00  7.56582170E+00
------------------------------------------------------------------------------------------------
  Sum                            5.83604143E+03  1.03632190E+03 -1.24174004E-11  1.84000003E+02
```

The error bar is the root of the sum of the squares of the two changes in each element's mean. It covers the settings and the choice between these two functionals, and not the choice of how to divide space.

| Element | First run (e) | Lighter settings (e) | HSE06 (e) | ± |
| --- | --- | --- | --- | --- |
| Sc | +1.781 | +1.781 | +1.832 | 0.051 |
| Sn | +0.964 | +0.971 | +1.005 | 0.034 |
| I | -0.566 | -0.567 | -0.584 | 0.017 |

Hirshfeld's rule divides space otherwise. It shares the density at each point among the atoms in proportion to their free, neutral densities, and usually gives smaller charges. Here it was applied to the smooth valence density of the first run.

```
* Integrated atomic properties
# Integrable properties 1 to 4
# Id   cp   ncp   Name  Z   mult     Volume            Pop             Lap          electrons
  1    1    1      Sc   21  --   1.97702322E+02  2.19567959E+01  2.12259487E+00  1.07036556E+01
  2    2    2      Sc   21  --   1.96219262E+02  2.01992752E+01  2.15469558E+00  1.07265170E+01
  3    3    1      Sc   21  --   1.97702322E+02  2.19567959E+01  2.12259487E+00  1.07036556E+01
  4    4    2      Sc   21  --   1.96219262E+02  2.01992752E+01  2.15469558E+00  1.07265170E+01
  5    5    3      Sn   50  --   2.41802842E+02  4.81303575E+01  1.00738543E+00  1.37383309E+01
  6    6    3      Sn   50  --   2.41802842E+02  4.81303575E+01  1.00738543E+00  1.37383309E+01
  7    7    4      I    53  --   2.78540124E+02  5.10234668E+01 -6.66251914E-01  7.10110475E+00
  8    8    5      I    53  --   2.84589776E+02  5.18713954E+01 -7.05445513E-01  7.09832844E+00
  9    9    6      I    53  --   2.81092400E+02  5.14352587E+01 -6.64744282E-01  7.10236866E+00
  10   10   7      I    53  --   2.84231582E+02  5.14122280E+01 -7.05348297E-01  7.10141641E+00
  11   11   8      I    53  --   2.94154062E+02  7.93929780E+01 -5.46445256E-01  7.11517691E+00
  12   12   9      I    53  --   2.90341343E+02  5.15950891E+01 -5.82079983E-01  7.10998136E+00
  13   13   6      I    53  --   2.81092400E+02  5.14352587E+01 -6.64744282E-01  7.10236866E+00
  14   14   10     I    53  --   2.84445325E+02  5.13599098E+01 -7.08579558E-01  7.09874023E+00
  15   15   10     I    53  --   2.84445325E+02  5.13599098E+01 -7.08579558E-01  7.09874023E+00
  16   16   8      I    53  --   2.94154062E+02  7.93929780E+01 -5.46445255E-01  7.11517691E+00
  17   17   5      I    53  --   2.84589776E+02  5.18713954E+01 -7.05445513E-01  7.09832844E+00
  18   18   9      I    53  --   2.90341343E+02  5.15950891E+01 -5.82079983E-01  7.10998136E+00
  19   19   7      I    53  --   2.84231582E+02  5.14122280E+01 -7.05348297E-01  7.10141641E+00
  20   20   11     I    53  --   2.84901678E+02  5.10414591E+01 -7.05781084E-01  7.10437955E+00
  21   21   11     I    53  --   2.84901678E+02  5.10414591E+01 -7.05781084E-01  7.10437955E+00
  22   22   4      I    53  --   2.78540124E+02  5.10234668E+01 -6.66251914E-01  7.10110475E+00
------------------------------------------------------------------------------------------------
  Sum                            5.83604143E+03  1.05883643E+03 -3.66378927E-10  1.84000000E+02
```

critic2 took 10.0 s, reading the grids included, with 16 threads (AMD EPYC).

| Element | Valence | Mean N | Hirshfeld charge (e) | Bader charge (e) |
| --- | --- | --- | --- | --- |
| Sc | 11 | 10.715 | +0.285 | +1.781 |
| Sn | 14 | 13.738 | +0.262 | +0.964 |
| I | 7 | 7.104 | -0.104 | -0.566 |

The nominal charges are oxidation states that were assumed with the composition, and not calculated, so they need not be this structure's. Against them the mean Bader charges are Sc +1.78 for +3 (59%), Sn +0.96 for +2 (48%) and I -0.57 for -1 (57%).

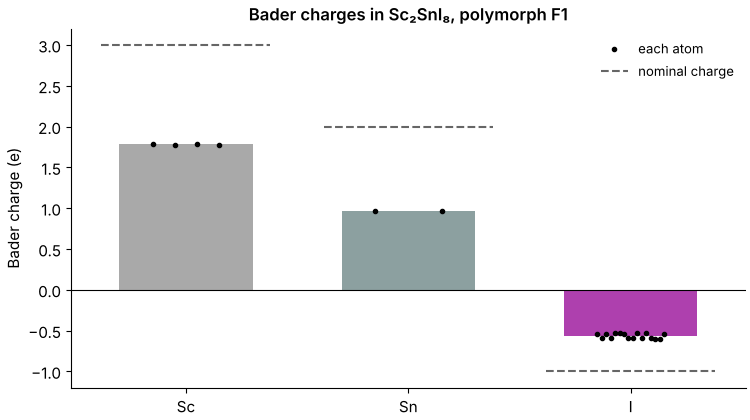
The Bader charge of each atom (dots) and each element's mean (bars), with the assumed nominal charges (dashed).

Neighbours are pairs with no third atom in the sphere that they span, and within 1.2 times either atom's nearest distance, with each distance scaled by the two covalent radii. A contact with under a fifth of the density of the densest one between the same elements is left out, as is one whose line dips twice. Along each pair's straight line the density of all electrons was interpolated, and its least value found. That lies close to the bond critical point of an unbent bond. It is low where closed shells touch, and higher where electrons are shared. Its place divides the distance into two radii.

| Pair | Distance (Å) | In the cell | Least density (e/Å³) | First radius (Å) | Second radius (Å) |
| --- | --- | --- | --- | --- | --- |
| Sc1–I2 | 2.884 | 2 | 0.262 | 1.24 | 1.64 |
| Sc2–I8 | 2.886 | 2 | 0.259 | 1.24 | 1.65 |
| Sc2–I4 | 2.886 | 2 | 0.260 | 1.24 | 1.65 |
| Sc1–I7 | 2.888 | 2 | 0.260 | 1.24 | 1.65 |
| Sc1–I4 | 2.890 | 2 | 0.257 | 1.24 | 1.65 |
| Sc1–I8 | 2.891 | 2 | 0.257 | 1.24 | 1.65 |
| Sc2–I6 | 2.891 | 2 | 0.257 | 1.24 | 1.65 |
| Sc2–I5 | 2.894 | 2 | 0.256 | 1.24 | 1.65 |
| Sc2–I1 | 2.900 | 2 | 0.250 | 1.25 | 1.65 |
| Sc1–I7 | 2.905 | 2 | 0.251 | 1.25 | 1.66 |
| Sc1–I2 | 2.906 | 2 | 0.250 | 1.25 | 1.66 |
| Sc2–I3 | 2.906 | 2 | 0.247 | 1.25 | 1.66 |
| Sn–I5 | 2.993 | 2 | 0.278 | 1.38 | 1.62 |
| Sn–I6 | 2.993 | 2 | 0.278 | 1.38 | 1.62 |
| Sn–I3 | 3.125 | 2 | 0.223 | 1.44 | 1.69 |
| Sn–I1 | 3.144 | 2 | 0.216 | 1.45 | 1.70 |
| Sn–I1 | 3.393 | 2 | 0.145 | 1.59 | 1.80 |
| Sn–I3 | 3.414 | 2 | 0.140 | 1.60 | 1.81 |

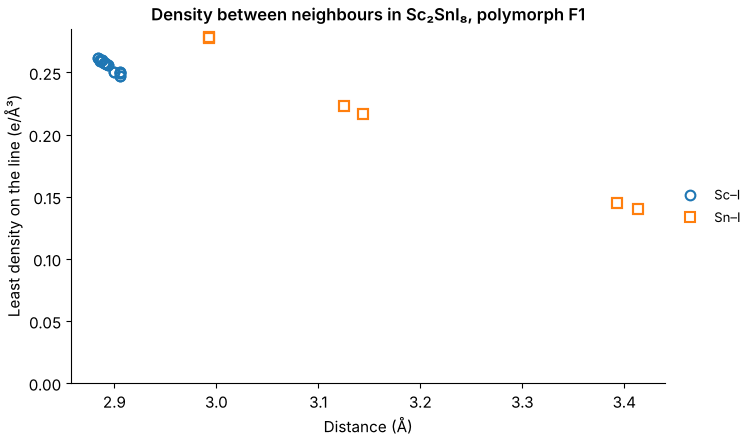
The least electron density on the straight line between each pair of neighbours, against their distance.

This is the density in e/Å³ along the densest contact of each pair of elements, against the share of the way from the first atom to the second.

| Share | Sc–I, 2.88 Å | Sn–I, 2.99 Å |
| --- | --- | --- |
| 0.15 | 7.04 | 17.2 |
| 0.20 | 3.89 | 6.16 |
| 0.25 | 1.75 | 2.08 |
| 0.30 | 0.758 | 0.843 |
| 0.35 | 0.385 | 0.452 |
| 0.40 | 0.273 | 0.317 |
| 0.45 | 0.268 | 0.279 |
| 0.50 | 0.318 | 0.295 |
| 0.55 | 0.409 | 0.357 |
| 0.60 | 0.55 | 0.469 |
| 0.65 | 0.76 | 0.654 |
| 0.70 | 1.13 | 0.977 |
| 0.75 | 2.14 | 1.81 |
| 0.80 | 6.2 | 5.16 |
| 0.85 | 20.7 | 18.3 |

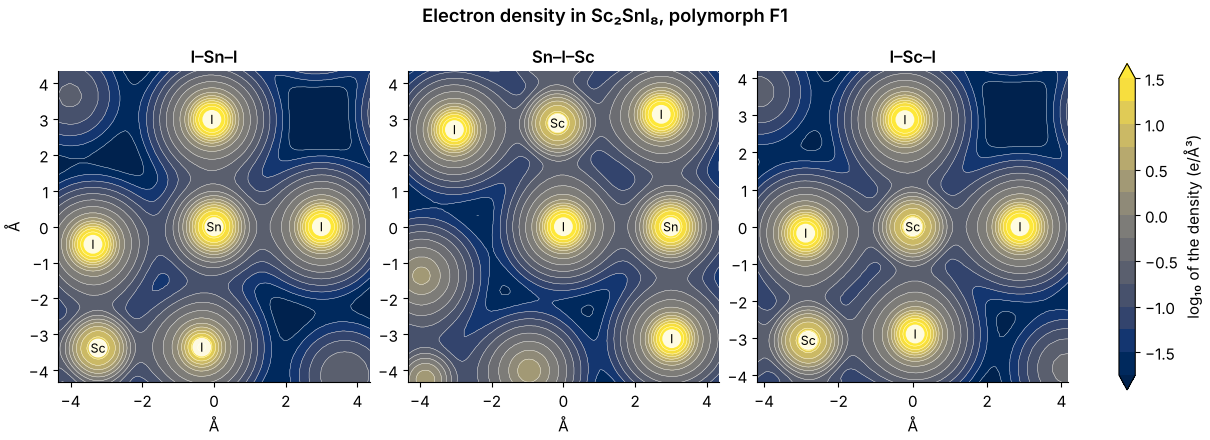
The density of all electrons in planes through I–Sn–I, Sn–I–Sc and I–Sc–I, with contours a quarter of a decade apart. Atoms within 0.35 Å of a plane are labelled.

The electron localisation function, ELF, is near 1 where electrons pair, 0.5 in a uniform gas, and near 0 between closed shells. It was found from the smooth valence orbitals on a grid of 48×48×108 points, so it is only qualitative near a nucleus, and means nothing inside the cores. These are its values along the same lines.

| Share | Sc–I | Sn–I |
| --- | --- | --- |
| 0.25 | 0.80 | 0.24 |
| 0.30 | 0.51 | 0.32 |
| 0.35 | 0.22 | 0.30 |
| 0.40 | 0.17 | 0.30 |
| 0.45 | 0.38 | 0.41 |
| 0.50 | 0.70 | 0.56 |
| 0.55 | 0.84 | 0.71 |
| 0.60 | 0.87 | 0.80 |
| 0.65 | 0.88 | 0.84 |
| 0.70 | 0.87 | 0.84 |
| 0.75 | 0.83 | 0.82 |

| Pair | Mean ELF where the density is least |
| --- | --- |
| Sc–I | 0.26 |
| Sn–I | 0.35 |

Its maxima above 0.6 that lie over 0.45 Å from every nucleus mark bonding pairs, lone pairs, or the closed outer shell of an anion or a cation. One this close to a heavy atom can lie inside its core. In a void with almost no density the function is unreliable. Those over 0.5 Å beyond the nearest atom's covalent radius aren't listed. This is the highest beside each site.

| Nearest site | ELF | Fractional position | Distance (Å) | Next nearest | Its distance (Å) |
| --- | --- | --- | --- | --- | --- |
| I5 | 0.92 | 0.250 0.438 0.787 | 0.98 | Sn | 3.35 |
| I6 | 0.91 | 0.250 0.062 0.731 | 0.96 | Sn | 3.29 |
| I4 | 0.91 | 0.417 0.875 0.352 | 0.97 | Sc1 | 3.27 |
| I8 | 0.91 | 0.083 0.479 0.287 | 0.96 | Sc2 | 3.28 |
| I7 | 0.91 | 0.750 0.396 0.361 | 1.01 | Sc1 | 3.37 |
| I2 | 0.91 | 0.750 0.812 0.426 | 0.93 | Sc1 | 3.35 |
| I3 | 0.91 | 0.750 0.438 0.954 | 0.96 | I1 | 3.27 |
| I1 | 0.91 | 0.792 0.750 0.852 | 0.98 | I8 | 3.25 |
| Sc1 | 0.88 | 0.333 0.521 0.435 | 0.55 | I7 | 2.36 |
| Sc2 | 0.87 | 0.771 0.229 0.824 | 0.54 | I3 | 2.38 |

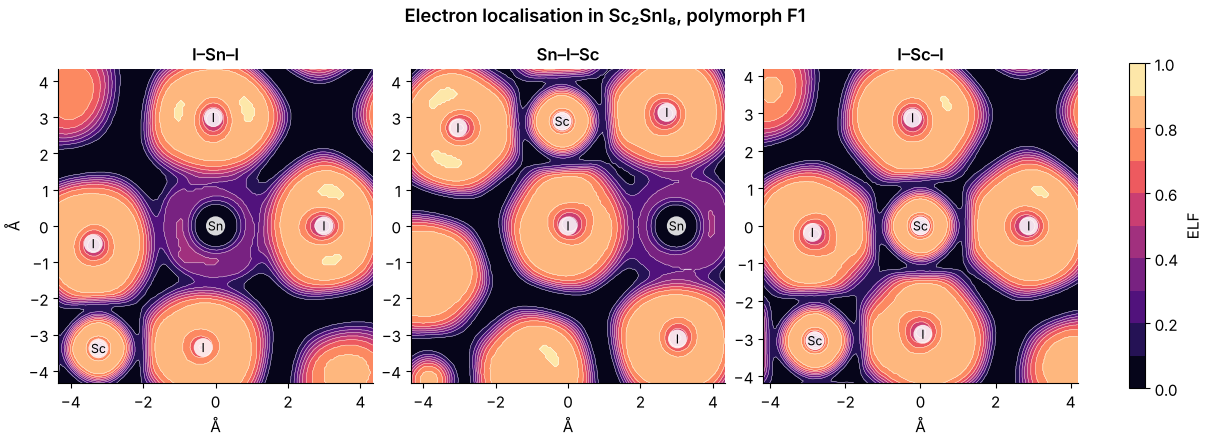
The electron localisation function of the valence electrons in planes through I–Sn–I, Sn–I–Sc and I–Sc–I. Atoms within 0.35 Å of a plane are labelled, and values inside their cores mean nothing. Any specks or ragged edges where the density is low are numerical noise.

VASP averages an electron's electrostatic energy in the smooth density over a small sphere round each nucleus. Between atoms of one element, a lower energy tends to bind the core electrons more tightly. It isn't a core level, which also feels exchange and correlation, and the true shape of the atom's own shells inside its sphere. So calculated core levels can split by more or less. These are VASP's values in eV, with the atoms in order of atomic number.

```
 average (electrostatic) potential at core
       1-105.9487       2-105.8827       3-105.9487       4-105.8827       5 -83.2715
       6 -83.2715       7 -97.6379       8 -97.4457       9 -97.6524      10 -97.4456
      11 -97.4344      12 -97.4237      13 -97.6524      14 -97.4466      15 -97.4466
      16 -97.4344      17 -97.4457      18 -97.4237      19 -97.4456      20 -97.4489
      21 -97.4489      22 -97.6379
```

| Site | Energy at the core (eV) | Below the element's mean (eV) | Madelung potential of the Bader charges (V) | Of the nominal charges (V) |
| --- | --- | --- | --- | --- |
| Sc1 | -105.949 | +0.03 | -11.24 | -19.28 |
| Sc2 | -105.883 | -0.03 | -10.93 | -18.58 |
| Sn | -83.272 | 0.00 | -5.57 | -11.02 |
| I1 | -97.638 | +0.15 | +5.00 | +9.60 |
| I2 | -97.446 | -0.05 | +5.10 | +8.16 |
| I3 | -97.652 | +0.16 | +5.22 | +10.04 |
| I4 | -97.446 | -0.05 | +5.15 | +8.30 |
| I5 | -97.434 | -0.06 | +4.30 | +8.21 |
| I6 | -97.424 | -0.07 | +4.06 | +7.68 |
| I7 | -97.447 | -0.05 | +5.13 | +8.18 |
| I8 | -97.449 | -0.04 | +5.22 | +8.45 |

The Madelung potentials are Ewald sums over point charges at the other nuclei. A higher one binds electrons more tightly, but it leaves out the atom's own charge and the shapes of its neighbours, so it need not follow small shifts. Their energy, E = ½ Σ qV, is -3.05 eV per atom with the Bader charges and -9.28 with the nominal ones.
